# Thermal expansion and heat capacity: Cr2Se2O7, polymorph S1

The nominal charges in Cr2Se2O7 are Cr +3, Se +4 and O -2.

The phonons here are calculated in the learned interatomic potential that was used for the structure search.

A harmonic crystal doesn't expand. A real one does because its frequencies change with strain, so that straining it can lower the phonons' free energy at the cost of some elastic energy. Two routes are taken. The first expands to first order about the static structure, which gives every direction. The second finds the least of the free energy over several volumes, which also gives the bulk modulus against temperature, but it keeps the static shape of the cell at each volume. Neither includes the change of frequency that the phonons' own amplitudes bring.

## Polymorph S1

The structure (P-1, 22 atoms) was taken from DFT and relaxed again in the learned potential, since phonons need a structure at rest in the forces that are used. Its volume went from 12.514 to 12.434 Å³ per atom, a change of −0.6%, and the furthest that an atom moved within the cell was 0.082 Å. The conventional cell is then a = 5.081, b = 7.232 and c = 8.035 Å, with α = 74.5°, β = 74.1° and γ = 86.7°.

The force constants come from moving each of the 22 atoms of the primitive cell by ±0.02 Å along three axes, in a supercell of 2860 atoms. On a mesh of 12×8×8 wave vectors, which avoids Γ, the frequencies reach 26.66 THz and average 12.26 THz. The lowest is 0.31 THz, so none is imaginary.

The mesh's modes are spread as follows, per atom of the crystal. Each mode is divided among the elements by their shares of its kinetic energy.

| Frequency (THz) | All | O | Cr | Se |
| --- | --- | --- | --- | --- |
| 0.00 to 0.89 | 0.0034 | 0.0010 | 0.0010 | 0.0014 |
| 0.89 to 1.78 | 0.0247 | 0.0077 | 0.0068 | 0.0103 |
| 1.78 to 2.67 | 0.0707 | 0.0228 | 0.0157 | 0.0322 |
| 2.67 to 3.56 | 0.1386 | 0.0493 | 0.0195 | 0.0698 |
| 3.56 to 4.44 | 0.1624 | 0.0610 | 0.0173 | 0.0841 |
| 4.44 to 5.33 | 0.1748 | 0.0757 | 0.0184 | 0.0807 |
| 5.33 to 6.22 | 0.1638 | 0.0696 | 0.0327 | 0.0615 |
| 6.22 to 7.11 | 0.1443 | 0.0655 | 0.0523 | 0.0265 |
| 7.11 to 8.00 | 0.1250 | 0.0646 | 0.0427 | 0.0176 |
| 8.00 to 8.89 | 0.1454 | 0.0755 | 0.0523 | 0.0176 |
| 8.89 to 9.78 | 0.1544 | 0.0906 | 0.0479 | 0.0159 |
| 9.78 to 10.67 | 0.1435 | 0.0863 | 0.0465 | 0.0107 |
| 10.67 to 11.56 | 0.1354 | 0.0871 | 0.0409 | 0.0075 |
| 11.56 to 12.44 | 0.1294 | 0.0837 | 0.0388 | 0.0069 |
| 12.44 to 13.33 | 0.1013 | 0.0652 | 0.0304 | 0.0057 |
| 13.33 to 14.22 | 0.0862 | 0.0652 | 0.0165 | 0.0045 |
| 14.22 to 15.11 | 0.0967 | 0.0856 | 0.0070 | 0.0041 |
| 15.11 to 16.00 | 0.0964 | 0.0818 | 0.0069 | 0.0077 |
| 16.00 to 16.89 | 0.1139 | 0.0914 | 0.0153 | 0.0072 |
| 16.89 to 17.78 | 0.1039 | 0.0845 | 0.0147 | 0.0047 |
| 17.78 to 18.67 | 0.0495 | 0.0397 | 0.0085 | 0.0013 |
| 18.67 to 19.56 | 0.0563 | 0.0483 | 0.0024 | 0.0057 |
| 19.56 to 20.44 | 0.0911 | 0.0791 | 0.0022 | 0.0098 |
| 20.44 to 21.33 | 0.0633 | 0.0555 | 0.0024 | 0.0054 |
| 21.33 to 22.22 | 0.0655 | 0.0565 | 0.0015 | 0.0075 |
| 22.22 to 23.11 | 0.0634 | 0.0548 | 0.0012 | 0.0075 |
| 23.11 to 24.00 | 0.0566 | 0.0488 | 0.0012 | 0.0066 |
| 24.00 to 24.89 | 0.0582 | 0.0502 | 0.0011 | 0.0070 |
| 24.89 to 25.78 | 0.0651 | 0.0590 | 0.0006 | 0.0055 |
| 25.78 to 26.67 | 0.1167 | 0.1031 | 0.0011 | 0.0125 |

### Heat capacity and entropy

With x = hν/kT, a mode adds k·x²eˣ/(eˣ − 1)² to the heat capacity, k[x/(eˣ − 1) − ln(1 − e⁻ˣ)] to the entropy, and hν/2 + kT ln(1 − e⁻ˣ) to the free energy. These are averaged over the mesh, and given per atom. The mean square frequency is 198.54 THz², which corresponds to a Debye temperature of (h/k)·√(5⟨ν²⟩/3) = 873 K.

| T (K) | Free energy (meV) | Energy (meV) | Entropy (k) | Cv (k) | Cv (J/(g K)) |
| --- | --- | --- | --- | --- | --- |
| 0 | 76.04 | 76.04 | 0.0000 | 0.0000 | 0.0000 |
| 30 | 76.02 | 76.10 | 0.0308 | 0.0868 | 0.0212 |
| 40 | 75.98 | 76.21 | 0.0669 | 0.1716 | 0.0420 |
| 50 | 75.90 | 76.40 | 0.1157 | 0.2711 | 0.0663 |
| 75 | 75.49 | 77.27 | 0.2761 | 0.5400 | 0.1321 |
| 100 | 74.69 | 78.72 | 0.4680 | 0.8042 | 0.1967 |
| 125 | 73.46 | 80.72 | 0.6742 | 1.0495 | 0.2567 |
| 150 | 71.78 | 83.23 | 0.8855 | 1.2717 | 0.3111 |
| 200 | 67.06 | 89.54 | 1.3049 | 1.6462 | 0.4027 |
| 250 | 60.56 | 97.29 | 1.7047 | 1.9351 | 0.4733 |
| 300 | 52.40 | 106.12 | 2.0778 | 2.1536 | 0.5268 |
| 350 | 42.70 | 115.77 | 2.4227 | 2.3183 | 0.5670 |
| 400 | 31.57 | 126.04 | 2.7408 | 2.4431 | 0.5976 |
| 450 | 19.12 | 136.78 | 3.0343 | 2.5387 | 0.6209 |
| 500 | 5.45 | 147.89 | 3.3058 | 2.6129 | 0.6391 |
| 600 | −25.18 | 170.89 | 3.7922 | 2.7180 | 0.6648 |
| 700 | −59.73 | 194.63 | 4.2167 | 2.7865 | 0.6815 |
| 800 | −97.72 | 218.85 | 4.5920 | 2.8332 | 0.6930 |
| 900 | −138.76 | 243.42 | 4.9277 | 2.8664 | 0.7011 |
| 1000 | −182.55 | 268.23 | 5.2310 | 2.8906 | 0.7070 |

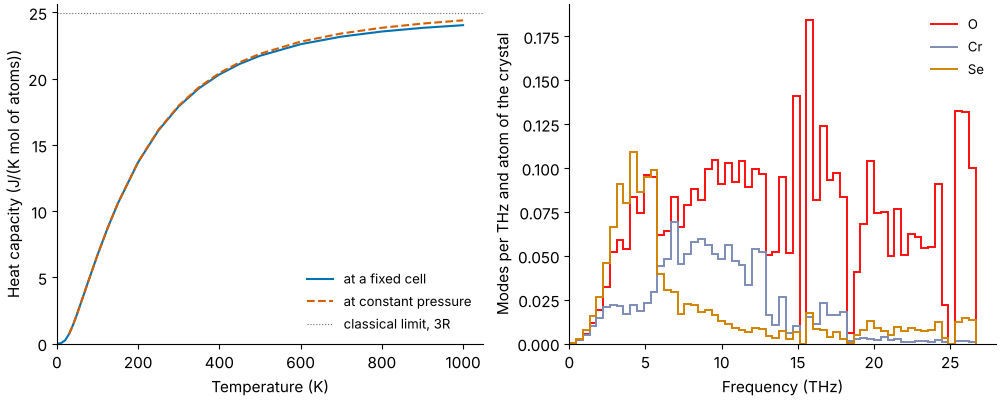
The lattice's heat capacity in S1 (left), and the density of the phonons from which it comes, divided among the elements by their shares of each mode's kinetic energy (right).

### Stiffness

The cell was strained by ±0.6% in each of the six Voigt directions, with shears as engineering strains, and its atoms were relaxed each time. x, y and z are the Cartesian axes in which the conventional cell's unit vectors are a = (1.000, 0.000, 0.000), b = (0.058, 0.998, 0.000), c = (0.275, 0.252, 0.928). Stresses are in GPa, and positive in tension.

| Strain | xx | yy | zz | yz | xz | xy | Energy (meV/atom) | Largest shift (Å) |
| --- | --- | --- | --- | --- | --- | --- | --- | --- |
| +xx | 0.777 | 0.249 | 0.390 | 0.005 | −0.013 | −0.065 | 0.182 | 0.011 |
| −xx | −0.790 | −0.254 | −0.404 | −0.007 | 0.015 | 0.065 | 0.184 | 0.011 |
| +yy | 0.248 | 0.931 | 0.253 | −0.042 | 0.055 | −0.096 | 0.218 | 0.012 |
| −yy | −0.255 | −0.951 | −0.264 | 0.042 | −0.056 | 0.097 | 0.221 | 0.012 |
| +zz | 0.387 | 0.254 | 0.935 | 0.084 | −0.037 | 0.035 | 0.219 | 0.015 |
| −zz | −0.407 | −0.263 | −0.959 | −0.094 | 0.040 | −0.034 | 0.223 | 0.015 |
| +yz | 0.005 | −0.042 | 0.088 | 0.194 | −0.065 | −0.001 | 0.045 | 0.012 |
| −yz | −0.007 | 0.041 | −0.090 | −0.192 | 0.065 | 0.000 | 0.045 | 0.012 |
| +xz | −0.016 | 0.055 | −0.042 | −0.065 | 0.369 | 0.047 | 0.086 | 0.010 |
| −xz | 0.012 | −0.056 | 0.035 | 0.065 | −0.371 | −0.046 | 0.087 | 0.010 |
| +xy | −0.065 | −0.095 | 0.034 | 0.000 | 0.047 | 0.168 | 0.040 | 0.014 |
| −xy | 0.065 | 0.099 | −0.034 | 0.000 | −0.046 | −0.173 | 0.040 | 0.014 |

Each column of the stiffness is the difference between two such stresses over 0.012. So C₁₁ = (0.777 − (−0.790))/0.012 = 130.6 GPa. Making the matrix symmetric and giving it the relaxed structure's symmetry changes no entry by more than 0.1 GPa.

| C (GPa) | xx | yy | zz | yz | xz | xy |
| --- | --- | --- | --- | --- | --- | --- |
| xx | 130.6 | 41.9 | 66.1 | 1.0 | −2.4 | −10.9 |
| yy | 41.9 | 156.8 | 43.1 | −7.0 | 9.3 | −16.1 |
| zz | 66.1 | 43.1 | 157.8 | 14.8 | −6.4 | 5.7 |
| yz | 1.0 | −7.0 | 14.8 | 32.2 | −10.8 | 0.0 |
| xz | −2.4 | 9.3 | −6.4 | −10.8 | 61.7 | 7.8 |
| xy | −10.9 | −16.1 | 5.7 | 0.0 | 7.8 | 28.4 |

Its least eigenvalue is 21.6 GPa, so it resists every strain. Its inverse is the compliance S, and one over the sum of S's upper left nine entries is the static bulk modulus under even pressure, 79.4 GPa.

### Grüneisen parameters

The force constants were calculated again in each of the twelve strained cells. A mode with eigenvector e and angular frequency ω then has γᵢ = −⟨e|∂D/∂εᵢ|e⟩/(2ω²) = −∂ln ω/∂εᵢ, where D is the dynamical matrix, and its volume parameter is the mean of γ along x, y and z. The optical modes at Γ are these. Modes within 0.005 THz share their mean. No separate long-range electric term is added to the phonons, so the splitting of longitudinal from transverse optical modes is missing at Γ and rough near it.

| Mode | THz | Mostly | γ xx | γ yy | γ zz | γ volume |
| --- | --- | --- | --- | --- | --- | --- |
| 4 | 2.84 | O 54% | 0.60 | −1.16 | 0.62 | 0.02 |
| 5 | 3.19 | Se 62% | 0.57 | −0.16 | 0.46 | 0.29 |
| 6 | 3.63 | Se 49% | 0.49 | −0.03 | 0.95 | 0.47 |
| 7 | 4.05 | Se 61% | 0.54 | 0.46 | 0.70 | 0.57 |
| 8 | 4.32 | Se 47% | 0.58 | 0.33 | 0.78 | 0.56 |
| 9 | 4.33 | Se 49% | 0.52 | 0.48 | 1.05 | 0.68 |
| 10 | 4.80 | Se 50% | 0.83 | 0.49 | 0.22 | 0.51 |
| 11 | 5.01 | O 65% | 0.22 | 0.17 | 0.83 | 0.41 |
| 12 | 5.19 | Se 50% | 0.45 | 1.23 | 1.25 | 0.98 |
| 13 | 5.51 | Se 44% | 0.37 | 0.55 | 0.10 | 0.34 |
| 14 | 5.51 | Se 49% | 0.37 | 0.55 | 0.10 | 0.34 |
| 15 | 5.88 | O 45% | 0.60 | 0.55 | 0.71 | 0.62 |
| 16 | 5.89 | Se 44% | 0.59 | 0.11 | 0.19 | 0.30 |
| 17 | 6.26 | O 49% | 0.88 | 0.60 | 0.98 | 0.82 |
| 18 | 6.69 | Cr 41% | 0.61 | 0.53 | −0.04 | 0.36 |
| 19 | 6.79 | O 61% | 0.57 | 0.38 | 0.63 | 0.53 |
| 20 | 7.04 | O 40% | 0.41 | 0.42 | 0.57 | 0.47 |
| 21 | 7.83 | Cr 61% | 0.72 | 0.82 | 0.32 | 0.62 |
| 22 | 8.22 | O 56% | 0.45 | 0.47 | 0.63 | 0.52 |
| 23 | 8.46 | O 48% | 0.73 | 0.54 | 0.41 | 0.56 |
| 24 | 8.49 | O 49% | 0.69 | 0.63 | 0.75 | 0.69 |
| 25 | 8.77 | O 65% | 0.48 | 0.52 | 0.59 | 0.53 |
| 26 | 8.84 | O 57% | 0.55 | 0.88 | −0.30 | 0.38 |
| 27 | 9.22 | Cr 50% | 0.76 | 1.00 | 0.55 | 0.77 |
| 28 | 9.59 | O 63% | 0.47 | 0.51 | 0.88 | 0.62 |
| 29 | 9.70 | O 63% | 0.46 | 0.83 | 0.47 | 0.59 |
| 30 | 9.75 | Cr 50% | 0.74 | 0.53 | 1.03 | 0.77 |
| 31 | 10.36 | O 75% | 0.50 | 0.53 | 0.55 | 0.53 |
| 32 | 10.49 | O 52% | 0.71 | 0.51 | 0.73 | 0.65 |
| 33 | 10.56 | O 65% | 0.81 | 0.69 | 0.43 | 0.64 |
| 34 | 11.03 | O 78% | 0.35 | 0.53 | 0.16 | 0.34 |
| 35 | 11.27 | O 52% | 0.78 | 0.96 | 1.14 | 0.96 |
| 36 | 11.55 | O 74% | 1.29 | 0.68 | 1.40 | 1.12 |
| 37 | 12.02 | O 53% | 1.13 | 0.77 | 0.78 | 0.89 |
| 38 | 12.30 | O 61% | 1.17 | 0.84 | 0.50 | 0.84 |
| 39 | 12.57 | O 65% | 1.13 | 1.10 | 0.50 | 0.91 |
| 40 | 12.96 | O 74% | 0.87 | 0.72 | 0.89 | 0.83 |
| 41 | 13.75 | O 84% | 0.83 | 1.63 | −0.17 | 0.77 |
| 42 | 14.33 | O 69% | 0.80 | 1.86 | −0.22 | 0.82 |
| 43 | 14.37 | O 91% | 1.05 | 0.46 | 1.15 | 0.89 |
| 44 | 14.97 | O 93% | 1.12 | 0.63 | 1.33 | 1.03 |
| 45 | 15.89 | O 85% | 1.14 | 0.64 | 0.90 | 0.89 |
| 46 | 15.94 | O 88% | 1.18 | 0.19 | 0.81 | 0.73 |
| 47 | 16.01 | O 77% | 0.85 | 1.44 | 0.44 | 0.91 |
| 48 | 16.41 | O 76% | 0.82 | 1.63 | 0.56 | 1.00 |
| 49 | 16.90 | O 80% | 0.56 | 0.38 | 0.45 | 0.46 |
| 50 | 17.13 | O 80% | 0.66 | 0.16 | 0.19 | 0.34 |
| 51 | 17.41 | O 84% | 0.73 | 0.70 | 0.57 | 0.67 |
| 52 | 18.05 | O 82% | 0.53 | 0.30 | 0.39 | 0.41 |
| 53 | 19.02 | O 85% | 0.76 | 0.63 | 1.55 | 0.98 |
| 54 | 19.66 | O 86% | 0.68 | 0.77 | 1.42 | 0.96 |
| 55 | 19.67 | O 88% | 0.68 | 0.77 | 1.42 | 0.96 |
| 56 | 20.12 | O 86% | 0.53 | 0.40 | 1.34 | 0.76 |
| 57 | 20.84 | O 91% | 0.72 | 0.68 | 1.51 | 0.97 |
| 58 | 21.90 | O 86% | 0.50 | 0.29 | 1.01 | 0.60 |
| 59 | 22.42 | O 84% | 0.58 | 0.33 | 0.91 | 0.61 |
| 60 | 23.32 | O 85% | 0.33 | 0.49 | 0.46 | 0.43 |
| 61 | 23.57 | O 86% | 0.32 | 0.68 | 0.52 | 0.51 |
| 62 | 23.64 | O 88% | 0.55 | 0.37 | 1.00 | 0.64 |
| 63 | 25.63 | O 90% | 0.27 | 0.61 | 0.21 | 0.36 |
| 64 | 25.87 | O 90% | 0.28 | 0.66 | 0.23 | 0.39 |
| 65 | 26.01 | O 90% | 0.27 | 0.18 | 0.55 | 0.33 |
| 66 | 26.03 | O 89% | 0.24 | 0.21 | 0.47 | 0.31 |

Over the whole mesh, with the branches numbered by frequency at each wave vector:

| Branch | Range (THz) | Mean γ | Its standard deviation | Heat capacity at 300 K (k) | Mostly |
| --- | --- | --- | --- | --- | --- |
| 1 | 0.31 to 2.75 | 0.19 | 0.30 | 0.992 | Se 44% |
| 2 | 0.40 to 2.93 | 0.36 | 0.30 | 0.989 | Se 46% |
| 3 | 0.59 to 3.21 | 0.48 | 0.38 | 0.984 | Se 47% |
| 4 | 2.59 to 3.36 | 0.40 | 0.30 | 0.980 | Se 47% |
| 5 | 2.90 to 3.73 | 0.58 | 0.21 | 0.976 | Se 54% |
| 6 | 3.24 to 4.08 | 0.65 | 0.17 | 0.972 | Se 52% |
| 7 | 3.55 to 4.27 | 0.60 | 0.18 | 0.967 | Se 55% |
| 8 | 3.83 to 4.47 | 0.56 | 0.19 | 0.963 | Se 52% |
| 9 | 4.05 to 4.66 | 0.52 | 0.16 | 0.960 | Se 48% |
| 10 | 4.29 to 4.90 | 0.60 | 0.19 | 0.956 | Se 50% |
| 11 | 4.65 to 5.04 | 0.57 | 0.15 | 0.951 | Se 46% |
| 12 | 4.86 to 5.34 | 0.56 | 0.19 | 0.947 | O 46% |
| 13 | 4.93 to 5.52 | 0.48 | 0.14 | 0.943 | Se 44% |
| 14 | 5.31 to 5.70 | 0.46 | 0.13 | 0.937 | Se 49% |
| 15 | 5.46 to 5.95 | 0.52 | 0.13 | 0.933 | O 47% |
| 16 | 5.60 to 6.29 | 0.58 | 0.14 | 0.927 | O 44% |
| 17 | 5.87 to 6.68 | 0.48 | 0.15 | 0.919 | O 41% |
| 18 | 6.40 to 6.94 | 0.44 | 0.12 | 0.911 | O 46% |
| 19 | 6.58 to 7.29 | 0.47 | 0.10 | 0.905 | O 48% |
| 20 | 6.78 to 7.60 | 0.50 | 0.10 | 0.898 | O 44% |
| 21 | 7.14 to 7.93 | 0.50 | 0.13 | 0.888 | O 55% |
| 22 | 7.41 to 8.24 | 0.56 | 0.13 | 0.879 | O 52% |
| 23 | 7.72 to 8.44 | 0.50 | 0.14 | 0.872 | O 52% |
| 24 | 7.98 to 8.63 | 0.56 | 0.14 | 0.864 | O 53% |
| 25 | 8.27 to 9.02 | 0.63 | 0.12 | 0.855 | O 50% |
| 26 | 8.63 to 9.14 | 0.66 | 0.10 | 0.847 | O 58% |
| 27 | 8.78 to 9.44 | 0.65 | 0.13 | 0.839 | O 55% |
| 28 | 9.13 to 9.70 | 0.64 | 0.12 | 0.830 | O 59% |
| 29 | 9.47 to 9.95 | 0.68 | 0.10 | 0.821 | O 61% |
| 30 | 9.74 to 10.20 | 0.67 | 0.11 | 0.811 | O 60% |
| 31 | 10.05 to 10.67 | 0.61 | 0.10 | 0.801 | O 62% |
| 32 | 10.22 to 10.85 | 0.59 | 0.09 | 0.793 | O 59% |
| 33 | 10.53 to 11.14 | 0.61 | 0.10 | 0.784 | O 60% |
| 34 | 10.93 to 11.35 | 0.57 | 0.16 | 0.772 | O 68% |
| 35 | 11.04 to 11.70 | 0.68 | 0.18 | 0.764 | O 66% |
| 36 | 11.48 to 12.05 | 0.92 | 0.10 | 0.749 | O 72% |
| 37 | 11.84 to 12.44 | 0.96 | 0.10 | 0.739 | O 62% |
| 38 | 12.16 to 12.70 | 0.86 | 0.07 | 0.728 | O 59% |
| 39 | 12.39 to 12.97 | 0.85 | 0.06 | 0.718 | O 64% |
| 40 | 12.68 to 13.39 | 0.83 | 0.08 | 0.705 | O 67% |
| 41 | 13.64 to 14.00 | 0.82 | 0.03 | 0.677 | O 78% |
| 42 | 13.89 to 14.31 | 0.85 | 0.02 | 0.665 | O 72% |
| 43 | 14.40 to 14.96 | 0.93 | 0.05 | 0.644 | O 89% |
| 44 | 14.91 to 15.06 | 1.00 | 0.04 | 0.633 | O 90% |
| 45 | 15.69 to 15.92 | 0.82 | 0.07 | 0.603 | O 87% |
| 46 | 15.76 to 16.00 | 0.84 | 0.06 | 0.600 | O 83% |
| 47 | 15.91 to 16.24 | 0.83 | 0.05 | 0.592 | O 81% |
| 48 | 16.41 to 16.60 | 0.89 | 0.07 | 0.577 | O 80% |
| 49 | 16.68 to 17.11 | 0.43 | 0.03 | 0.564 | O 79% |
| 50 | 17.12 to 17.52 | 0.58 | 0.09 | 0.548 | O 83% |
| 51 | 17.33 to 17.95 | 0.61 | 0.05 | 0.539 | O 80% |
| 52 | 17.94 to 18.28 | 0.38 | 0.06 | 0.518 | O 80% |
| 53 | 18.88 to 19.53 | 1.05 | 0.06 | 0.483 | O 86% |
| 54 | 19.38 to 20.13 | 0.90 | 0.07 | 0.465 | O 86% |
| 55 | 19.64 to 20.57 | 0.84 | 0.06 | 0.452 | O 87% |
| 56 | 20.14 to 20.97 | 0.86 | 0.07 | 0.436 | O 87% |
| 57 | 20.65 to 21.85 | 0.75 | 0.11 | 0.413 | O 87% |
| 58 | 21.23 to 22.32 | 0.69 | 0.07 | 0.397 | O 86% |
| 59 | 22.08 to 22.89 | 0.61 | 0.05 | 0.375 | O 86% |
| 60 | 22.68 to 23.58 | 0.61 | 0.07 | 0.356 | O 86% |
| 61 | 23.30 to 24.46 | 0.45 | 0.08 | 0.333 | O 86% |
| 62 | 23.72 to 24.70 | 0.50 | 0.04 | 0.324 | O 86% |
| 63 | 25.60 to 25.74 | 0.36 | 0.01 | 0.287 | O 91% |
| 64 | 25.66 to 26.01 | 0.38 | 0.02 | 0.284 | O 90% |
| 65 | 25.95 to 26.31 | 0.32 | 0.01 | 0.275 | O 89% |
| 66 | 26.04 to 26.66 | 0.29 | 0.02 | 0.269 | O 87% |

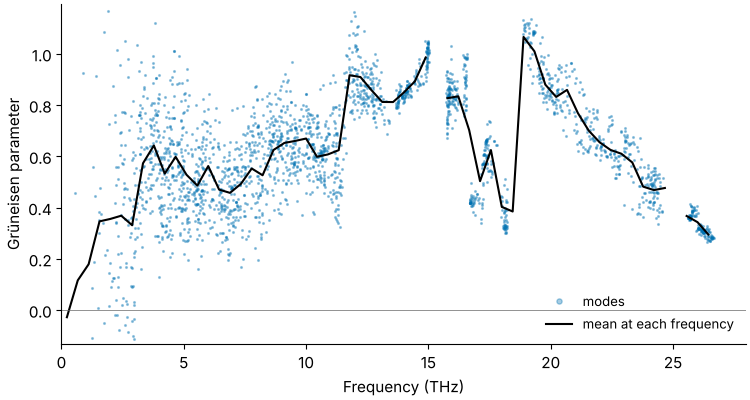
The volume Grüneisen parameters of 2,500 modes of S1 picked at random from the mesh, of which 15 lie outside the plot. A positive one softens as the crystal swells. Modes with a negative one hold 1.2% of the heat capacity at 300 K.

### Expansion to first order

Warming at a fixed cell builds up a thermal pressure, positive in compression, whose slope with temperature is Σ c·γᵢ/V over the modes, where c is a mode's heat capacity. Letting the cell yield turns that into α = S·Σ c·γ/V. At 300 K, Cv = 2.1536 k per atom and V = 12.434 Å³ per atom, so Cv/V = 2.3913 MPa/K.

| Direction | γ, weighted by heat capacity | Thermal pressure's slope (MPa/K) | α (10⁻⁶/K) |
| --- | --- | --- | --- |
| xx | 0.645 | 1.542 | 7.75 |
| yy | 0.560 | 1.340 | 5.13 |
| zz | 0.637 | 1.523 | 5.22 |
| yz | −0.023 | −0.056 | −3.13 |
| xz | 0.031 | 0.073 | 0.40 |
| xy | −0.027 | −0.064 | 2.47 |

The first three add up to a volume coefficient of 18.1×10⁻⁶/K, and the shears are engineering strains. The tensor's principal values are 3.4, 6.4, 8.3×10⁻⁶/K. Zero-point motion alone swells the static cell by 0.76% in volume. The heat capacity at constant pressure adds T·V·α·C·α, which is 0.0072 k per atom at 300 K.

| T (K) | γ = αBV/Cv | α along a (10⁻⁶/K) | along b | along c | α volume | Volume over the static one (%) | Cp (J/(K mol of atoms)) |
| --- | --- | --- | --- | --- | --- | --- | --- |
| 30 | 0.414 | 0.27 | −0.05 | 0.29 | 0.50 | 0.758 | 0.722 |
| 40 | 0.444 | 0.53 | −0.04 | 0.58 | 1.06 | 0.759 | 1.427 |
| 50 | 0.462 | 0.83 | 0.04 | 0.88 | 1.75 | 0.760 | 2.254 |
| 75 | 0.494 | 1.68 | 0.45 | 1.52 | 3.73 | 0.767 | 4.490 |
| 100 | 0.521 | 2.61 | 1.08 | 2.01 | 5.86 | 0.779 | 6.689 |
| 125 | 0.545 | 3.56 | 1.80 | 2.44 | 7.99 | 0.797 | 8.731 |
| 150 | 0.563 | 4.46 | 2.51 | 2.85 | 10.00 | 0.819 | 10.583 |
| 200 | 0.585 | 5.94 | 3.72 | 3.64 | 13.47 | 0.878 | 13.710 |
| 250 | 0.596 | 7.00 | 4.63 | 4.35 | 16.13 | 0.952 | 16.129 |
| 300 | 0.601 | 7.75 | 5.28 | 4.95 | 18.10 | 1.038 | 17.967 |
| 350 | 0.604 | 8.28 | 5.76 | 5.42 | 19.57 | 1.133 | 19.357 |
| 400 | 0.605 | 8.66 | 6.11 | 5.79 | 20.66 | 1.233 | 20.417 |
| 450 | 0.606 | 8.94 | 6.37 | 6.08 | 21.49 | 1.339 | 21.235 |
| 500 | 0.606 | 9.15 | 6.57 | 6.31 | 22.13 | 1.448 | 21.875 |
| 600 | 0.606 | 9.45 | 6.85 | 6.64 | 23.02 | 1.674 | 22.793 |
| 700 | 0.606 | 9.63 | 7.03 | 6.86 | 23.60 | 1.907 | 23.407 |
| 800 | 0.606 | 9.76 | 7.16 | 7.01 | 23.99 | 2.145 | 23.839 |
| 900 | 0.606 | 9.84 | 7.24 | 7.11 | 24.27 | 2.387 | 24.157 |
| 1000 | 0.606 | 9.91 | 7.30 | 7.19 | 24.47 | 2.630 | 24.401 |

Under 30 K the mesh is too coarse for the few modes that count.

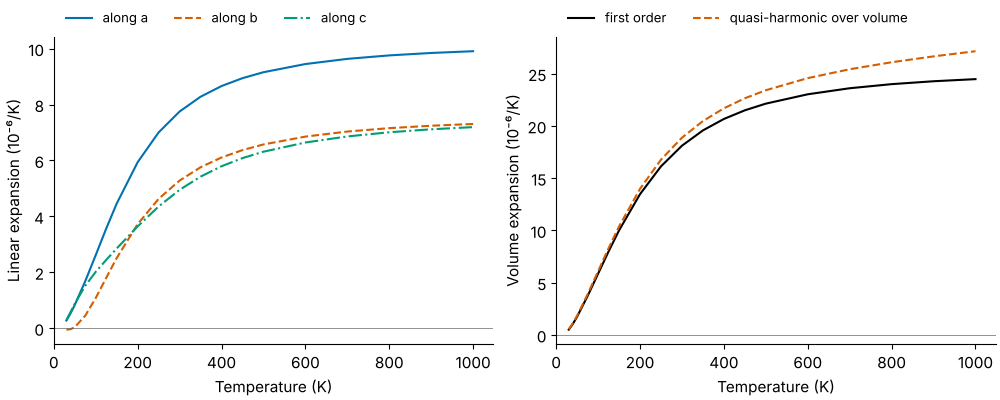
The coefficients of thermal expansion of S1, along the conventional cell's axes to first order (left) and of its volume (right). The quasi-harmonic curve ends where its least free energy leaves the volumes in the fit, or at 1,000 K.

### The quasi-harmonic approximation over volume

At each of these volumes the cell's shape and the atoms were relaxed in the static potential, and the phonons were calculated again. Energies are in meV per atom, the static one being measured from the static minimum.

| Change (%) | Volume (Å³/atom) | Static energy | Static pressure (GPa) | Lowest mode (THz) | Mean (THz) | Phonons' free energy at 0 K | 300 K | 600 K | 900 K | In the fit |
| --- | --- | --- | --- | --- | --- | --- | --- | --- | --- | --- |
| −3.5 | 11.999 | 3.95 | 2.972 | 0.32 | 12.522 | 77.68 | 54.65 | −21.57 | −133.60 | yes |
| −2.0 | 12.185 | 1.26 | 1.651 | 0.31 | 12.408 | 76.98 | 53.69 | −23.11 | −135.81 | yes |
| −1.0 | 12.310 | 0.31 | 0.810 | 0.31 | 12.333 | 76.51 | 53.05 | −24.15 | −137.28 | yes |
| 0.0 | 12.434 | 0.00 | 0.000 | 0.31 | 12.257 | 76.04 | 52.40 | −25.18 | −138.76 | yes |
| 1.0 | 12.559 | 0.30 | −0.779 | 0.31 | 12.182 | 75.57 | 51.77 | −26.21 | −140.23 | yes |
| 2.0 | 12.683 | 1.20 | −1.529 | 0.31 | 12.107 | 75.11 | 51.13 | −27.25 | −141.70 | yes |
| 3.5 | 12.869 | 3.61 | −2.597 | 0.31 | 11.995 | 74.41 | 50.17 | −28.80 | −143.92 | yes |
| 5.0 | 13.056 | 7.22 | −3.600 | 0.31 | 11.883 | 73.72 | 49.20 | −30.37 | −146.16 | yes |
| 7.0 | 13.305 | 13.79 | −4.839 | 0.31 | 11.736 | 72.80 | 47.92 | −32.45 | −149.13 | yes |
| 9.5 | 13.615 | 24.56 | −6.239 | 0.30 | 11.554 | 71.67 | 46.32 | −35.07 | −152.89 | yes |

The static energy is fitted by a third-order Birch–Murnaghan curve, which gives the calculated pressures within 0.02 GPa, and the phonons' free energy by a parabola, which misses it at 300 K by at most 0.004 meV per atom. Their sum F is least at the equilibrium volume. There B = V·∂²F/∂V², α = (∂s/∂V)/B with s the entropy, and Cp = Cv + T·V·B·α².

| T (K) | Volume (Å³/atom) | B (GPa) | α volume (10⁻⁶/K) | The same to first order | Cp (J/(K mol of atoms)) |
| --- | --- | --- | --- | --- | --- |
| 0 | 12.5288 | 77.8 | 0.0 | 0.0 | 0.000 |
| 50 | 12.5292 | 77.8 | 1.8 | 1.8 | 2.270 |
| 75 | 12.5300 | 77.8 | 3.9 | 3.7 | 4.518 |
| 100 | 12.5316 | 77.7 | 6.1 | 5.9 | 6.729 |
| 125 | 12.5340 | 77.7 | 8.3 | 8.0 | 8.780 |
| 150 | 12.5369 | 77.6 | 10.4 | 10.0 | 10.640 |
| 200 | 12.5445 | 77.4 | 14.0 | 13.5 | 13.775 |
| 250 | 12.5542 | 77.2 | 16.8 | 16.1 | 16.196 |
| 300 | 12.5656 | 76.9 | 18.9 | 18.1 | 18.032 |
| 350 | 12.5777 | 76.6 | 20.5 | 19.6 | 19.421 |
| 400 | 12.5910 | 76.3 | 21.7 | 20.7 | 20.479 |
| 450 | 12.6052 | 76.0 | 22.6 | 21.5 | 21.294 |
| 500 | 12.6197 | 75.7 | 23.4 | 22.1 | 21.933 |
| 600 | 12.6500 | 75.1 | 24.6 | 23.0 | 22.850 |
| 700 | 12.6815 | 74.4 | 25.4 | 23.6 | 23.464 |
| 800 | 12.7143 | 73.7 | 26.1 | 24.0 | 23.899 |
| 900 | 12.7478 | 73.0 | 26.6 | 24.3 | 24.222 |
| 1000 | 12.7822 | 72.3 | 27.1 | 24.5 | 24.473 |

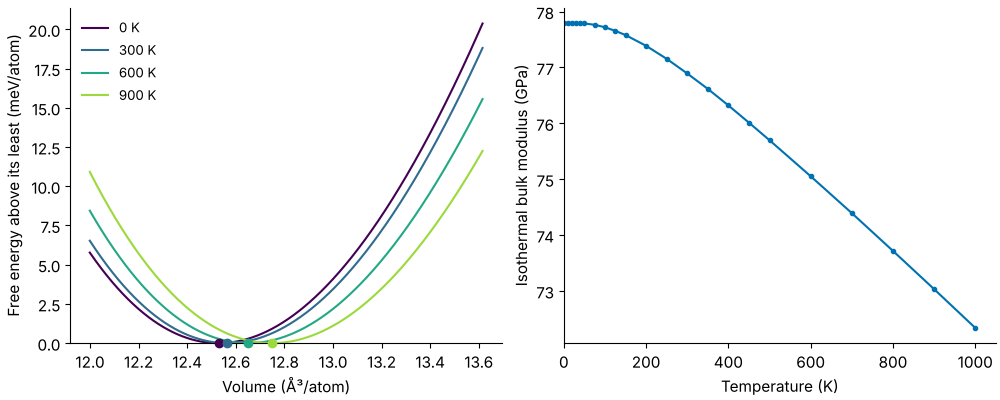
The fitted quasi-harmonic free energy of S1 against volume, each curve measured from its own lowest value, with a dot on each minimum that lies inside the range (left). The bulk modulus is the curvature at the minimum (right).

### Error bars

The first-order calculation was repeated with a supercell of 1584 atoms, a mesh of 8×6×6 and strains of ±1.0%. Its lowest mode is 0.51 THz. At 300 K the two runs give the following.

| Run | α along a (10⁻⁶/K) | along b | along c | α volume | γ = αBV/Cv | Static B (GPa) | Cp (J/(K mol of atoms)) | Entropy (J/(K mol of atoms)) |
| --- | --- | --- | --- | --- | --- | --- | --- | --- |
| Main | 7.75 | 5.28 | 4.95 | 18.10 | 0.60 | 79.44 | 17.97 | 17.28 |
| Repeated | 7.68 | 5.31 | 5.03 | 18.11 | 0.60 | 79.48 | 17.97 | 17.28 |

The fit over volume was repeated without an outer volume.

| Fit | B (GPa) | α volume (10⁻⁶/K) |
| --- | --- | --- |
| All volumes | 76.89 | 18.87 |
| Without the smallest | 77.07 | 18.79 |
| Without the largest | 76.89 | 18.87 |

The potential was tested against r²SCAN+rVV10 (with 2 of the cell's spins up and 2 down, and U = 2.20 eV on Cr, from the calculation of U) in a cell of 22 atoms of S1, at rest and with every atom moved at random by about 0.06 Å along each axis, one way and then the opposite way. The part of the forces that changes sign is harmonic, and the part that keeps its sign is anharmonic.

| Part | DFT's rms force (eV/Å) | The potential's over DFT's, by least squares | Rms miss |
| --- | --- | --- | --- |
| Harmonic | 1.5215 | 0.97 | 4% |
| Anharmonic | 0.4524 | 0.98 | 3% |

Scaling each set of constants to match DFT gives a further row. The expansion goes as the cubic constants over the square of the harmonic ones, γ as their plain ratio, B as the harmonic ones, and the entropy as −1.5R times their logarithm.

| Value | Source | Arithmetic | Change |
| --- | --- | --- | --- |
| Volume expansion, first order (10⁻⁶/K) | supercell, mesh and strain | 18.11 − 18.10 | 0.01 |
| Volume expansion, first order (10⁻⁶/K) | the two theories | 18.87 − 18.10 | 0.77 |
| Volume expansion, first order (10⁻⁶/K) | the potential against DFT | 18.10 × (0.97²/0.98 − 1) | −0.72 |
| Volume expansion, quasi-harmonic over volume (10⁻⁶/K) | the two theories | 18.10 − 18.87 | −0.77 |
| Volume expansion, quasi-harmonic over volume (10⁻⁶/K) | the fit's range | 18.79 − 18.87 | −0.08 |
| Volume expansion, quasi-harmonic over volume (10⁻⁶/K) | the potential against DFT | 18.87 × (0.97²/0.98 − 1) | −0.75 |
| Grüneisen parameter, αBV/Cv | supercell, mesh and strain | 0.60 − 0.60 | 0.00 |
| Grüneisen parameter, αBV/Cv | the two theories | 0.77 × 0.0332, which is BV/Cv in 10⁶ K | 0.03 |
| Grüneisen parameter, αBV/Cv | the potential against DFT | 0.60 × (0.97/0.98 − 1) | −0.01 |
| Cp (J/(K mol of atoms)) | supercell, mesh and strain | 17.97 − 17.97 | 0.00 |
| Cp (J/(K mol of atoms)) | the expansion's bar | 2 × 1.05/18.10 × 0.06, which is Cp − Cv | 0.01 |
| Vibrational entropy (J/(K mol of atoms)) | supercell, mesh and strain | 17.28 − 17.28 | 0.00 |
| Vibrational entropy (J/(K mol of atoms)) | the potential against DFT | 1.5R × ln 0.97 | −0.38 |
| Static bulk modulus (GPa) | supercell, mesh and strain | 79.48 − 79.44 | 0.04 |
| Static bulk modulus (GPa) | the potential against DFT | 79.44 × (1/0.97 − 1) | 2.46 |
| Bulk modulus, quasi-harmonic over volume (GPa) | the fit's range | 77.07 − 76.89 | 0.18 |
| Bulk modulus, quasi-harmonic over volume (GPa) | the potential against DFT | 76.89 × (1/0.97 − 1) | 2.38 |

A value's bar is the root of the sum of the squares of its changes, and at least one in the last place that is printed.

## The polymorph's values

| At 300 K | Value | Error bar | The bar covers |
| --- | --- | --- | --- |
| Volume expansion, first order (10⁻⁶/K) | 18.1 | ±1.1 | supercell, mesh and strain; the two theories; the potential against DFT |
| Volume expansion, quasi-harmonic over volume (10⁻⁶/K) | 18.9 | ±1.1 | the two theories; the fit's range; the potential against DFT |
| Grüneisen parameter, αBV/Cv | 0.60 | ±0.03 | supercell, mesh and strain; the two theories; the potential against DFT |
| Cp (J/(K mol of atoms)) | 17.97 | ±0.01 | supercell, mesh and strain; the expansion's bar |
| Vibrational entropy (J/(K mol of atoms)) | 17.28 | ±0.38 | supercell, mesh and strain; the potential against DFT |
| Static bulk modulus (GPa) | 79.4 | ±2.5 | supercell, mesh and strain; the potential against DFT |
| Bulk modulus, quasi-harmonic over volume (GPa) | 76.9 | ±2.4 | the fit's range; the potential against DFT |
| Cp (J/(g K)) | 0.529 | ±0.001 | supercell, mesh and strain; the expansion's bar |
| Debye temperature of the hot limit, from the mean square frequency (K) | 873 | not calculated | nothing |

The linear expansion of S1 at 300 K, to first order and in 10⁻⁶/K, is:

| Run | Along a | Along b | Along c | Least principal value | Middle | Greatest |
| --- | --- | --- | --- | --- | --- | --- |
| Main | 7.7 | 5.3 | 4.9 | 3.4 | 6.4 | 8.3 |
| Repeated with other settings | 7.7 | 5.3 | 5.0 | 3.5 | 6.4 | 8.2 |

No bar covers anharmonicity beyond the quasi-harmonic level or the functional's error. The test against DFT enters only as overall ratios of the forces in a fixed cell, and strains nothing, so the potential's error can be far over these bars, most of all in the bulk modulus. The potential has no spins, so magnetic order, its heat capacity and its coupling to the lattice are left out. No separate long-range electric term is added to the phonons, so the splitting of longitudinal from transverse optical modes is missing at Γ and rough near it. Values above room temperature assume that the phase survives.
